# Thermoelectric transport: KRbTlV3Cl9, polymorph S1289

The bands are VASP's, in r²SCAN, with a Hubbard U where the polymorph has one.

The nominal charges in KRbTlV3Cl9 are K +1, Rb +1, Tl +1, V +2 and Cl -1.

## Thermoelectric transport in KRbTlV3Cl9 (S1289)

The values are those of state S1289, which stands for the polymorph. The bands, and any rates of scattering, are those of the calculation of the carriers.

### From the bands alone

The Seebeck coefficient S is the mean entropy that a carrier takes with it, over its charge. It depends on how the time between collisions changes with energy, and not on its size, so with few carriers, all of one kind, the bands nearly settle it. Rigid bands are filled to each doping. Two simple models show how much it hangs on the scattering: one time for all carriers, and a rate in proportion to the density of states, as sound waves give. σ/τ is the conductivity for each second of that one time. A mean S is tr(σS)/tr σ, in which each direction counts by its conductivity, so off-diagonal terms can put it outside the three entries shown. The second model's rate can turn the sign of S, which is that model's doing and no prediction. Where heat excites about as many carriers as the doping gives, electrons and holes cancel in S, which then hangs on the gap and on the ratio of their times.

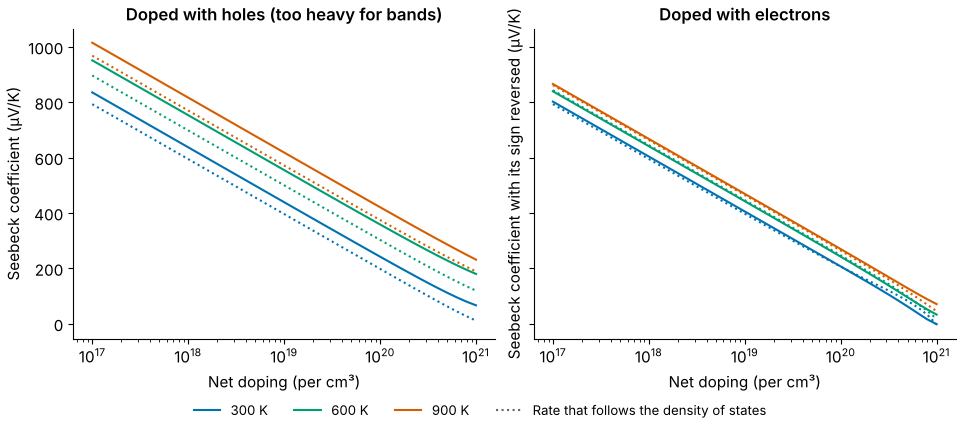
The Seebeck coefficient of KRbTlV3Cl9 (S1289) from its bands alone, for grains side by side. Solid lines give every carrier the same time between collisions, and dotted ones a rate of scattering in proportion to the density of states. Where the carriers are too heavy for bands, the values are only formal.

With holes, which are too heavy for band transport, so that these are formal values, BoltzTraP2's sums give the following, with S in μV/K:

| T (K) | Net doping per cm³ | Fermi level into the band (eV) | S xx | S yy | S zz | Mean S | Mean S in the second model | σ/τ (S/(m s)) |
| --- | --- | --- | --- | --- | --- | --- | --- | --- |
| 300 | 10¹⁷ | −0.214 | +825 | +833 | +876 | +835 | +793 | 1.05×10¹⁴ |
| 300 | 3×10¹⁷ | −0.186 | +730 | +739 | +781 | +741 | +698 | 3.16×10¹⁴ |
| 300 | 10¹⁸ | −0.154 | +627 | +635 | +678 | +637 | +594 | 1.05×10¹⁵ |
| 300 | 3×10¹⁸ | −0.126 | +532 | +540 | +583 | +542 | +500 | 3.15×10¹⁵ |
| 300 | 10¹⁹ | −0.095 | +428 | +437 | +479 | +439 | +396 | 1.04×10¹⁶ |
| 300 | 3×10¹⁹ | −0.066 | +334 | +342 | +385 | +345 | +301 | 3.07×10¹⁶ |
| 300 | 10²⁰ | −0.033 | +232 | +239 | +282 | +242 | +198 | 9.55×10¹⁶ |
| 300 | 3×10²⁰ | −0.002 | +141 | +147 | +189 | +151 | +105 | 2.39×10¹⁷ |
| 300 | 10²¹ | +0.040 | +58 | +57 | +87 | +66 | +11 | 4.68×10¹⁷ |
| 600 | 10¹⁷ | −0.491 | +928 | +944 | +937 | +951 | +896 | 4.22×10¹³ |
| 600 | 3×10¹⁷ | −0.434 | +833 | +849 | +842 | +857 | +802 | 1.27×10¹⁴ |
| 600 | 10¹⁸ | −0.372 | +730 | +745 | +738 | +753 | +698 | 4.22×10¹⁴ |
| 600 | 3×10¹⁸ | −0.315 | +635 | +651 | +644 | +658 | +604 | 1.26×10¹⁵ |
| 600 | 10¹⁹ | −0.253 | +531 | +547 | +540 | +555 | +500 | 4.21×10¹⁵ |
| 600 | 3×10¹⁹ | −0.196 | +437 | +453 | +445 | +461 | +406 | 1.25×10¹⁶ |
| 600 | 10²⁰ | −0.133 | +334 | +350 | +341 | +358 | +303 | 4.08×10¹⁶ |
| 600 | 3×10²⁰ | −0.074 | +241 | +259 | +246 | +268 | +211 | 1.15×10¹⁷ |
| 600 | 10²¹ | −0.004 | +145 | +166 | +142 | +180 | +119 | 3.20×10¹⁷ |
| 900 | 10¹⁷ | −0.785 | +978 | +1001 | +970 | +1015 | +968 | 2.89×10¹³ |
| 900 | 3×10¹⁷ | −0.700 | +884 | +906 | +876 | +920 | +874 | 8.68×10¹³ |
| 900 | 10¹⁸ | −0.606 | +780 | +803 | +772 | +817 | +770 | 2.89×10¹⁴ |
| 900 | 3×10¹⁸ | −0.521 | +685 | +708 | +677 | +722 | +675 | 8.68×10¹⁴ |
| 900 | 10¹⁹ | −0.428 | +582 | +604 | +573 | +618 | +572 | 2.89×10¹⁵ |
| 900 | 3×10¹⁹ | −0.342 | +487 | +510 | +479 | +524 | +477 | 8.65×10¹⁵ |
| 900 | 10²⁰ | −0.248 | +383 | +407 | +375 | +421 | +374 | 2.86×10¹⁶ |
| 900 | 3×10²⁰ | −0.161 | +289 | +313 | +280 | +328 | +282 | 8.34×10¹⁶ |
| 900 | 10²¹ | −0.060 | +188 | +214 | +175 | +231 | +189 | 2.56×10¹⁷ |

With four different tenths of the k-points left out of the fit, the mean S at 300 K and 10¹⁹ holes per cm³ is +438.4, +438.6, +437.6 and +438.4.

With electrons, BoltzTraP2's sums give the following, with S in μV/K:

| T (K) | Net doping per cm³ | Fermi level into the band (eV) | S xx | S yy | S zz | Mean S | Mean S in the second model | σ/τ (S/(m s)) |
| --- | --- | --- | --- | --- | --- | --- | --- | --- |
| 300 | 10¹⁷ | −0.192 | −831 | −794 | −792 | −802 | −793 | 1.09×10¹⁵ |
| 300 | 3×10¹⁷ | −0.163 | −737 | −699 | −698 | −707 | −698 | 3.26×10¹⁵ |
| 300 | 10¹⁸ | −0.132 | −633 | −595 | −595 | −604 | −595 | 1.09×10¹⁶ |
| 300 | 3×10¹⁸ | −0.104 | −538 | −501 | −501 | −509 | −500 | 3.26×10¹⁶ |
| 300 | 10¹⁹ | −0.072 | −434 | −397 | −398 | −405 | −397 | 1.08×10¹⁷ |
| 300 | 3×10¹⁹ | −0.042 | −340 | −302 | −307 | −311 | −304 | 3.22×10¹⁷ |
| 300 | 10²⁰ | −0.006 | −235 | −199 | −215 | −207 | −206 | 1.04×10¹⁸ |
| 300 | 3×10²⁰ | +0.036 | −136 | −104 | −154 | −110 | −123 | 2.82×10¹⁸ |
| 300 | 10²¹ | +0.142 | −10 | +2 | −159 | +2 | +3 | 5.26×10¹⁸ |
| 600 | 10¹⁷ | −0.424 | −862 | −836 | −966 | −839 | −843 | 8.13×10¹⁴ |
| 600 | 3×10¹⁷ | −0.367 | −767 | −742 | −873 | −745 | −749 | 2.44×10¹⁵ |
| 600 | 10¹⁸ | −0.305 | −664 | −638 | −770 | −641 | −645 | 8.13×10¹⁵ |
| 600 | 3×10¹⁸ | −0.248 | −569 | −543 | −675 | −546 | −550 | 2.44×10¹⁶ |
| 600 | 10¹⁹ | −0.185 | −465 | −439 | −572 | −442 | −446 | 8.10×10¹⁶ |
| 600 | 3×10¹⁹ | −0.127 | −370 | −344 | −479 | −347 | −351 | 2.41×10¹⁷ |
| 600 | 10²⁰ | −0.060 | −264 | −239 | −381 | −242 | −247 | 7.79×10¹⁷ |
| 600 | 3×10²⁰ | +0.010 | −164 | −141 | −297 | −143 | −148 | 2.12×10¹⁸ |
| 600 | 10²¹ | +0.130 | −46 | −32 | −192 | −33 | −18 | 4.53×10¹⁸ |
| 900 | 10¹⁷ | −0.673 | −885 | −863 | −1022 | −866 | −861 | 6.07×10¹⁴ |
| 900 | 3×10¹⁷ | −0.588 | −790 | −769 | −928 | −771 | −767 | 1.82×10¹⁵ |
| 900 | 10¹⁸ | −0.494 | −686 | −665 | −824 | −667 | −663 | 6.07×10¹⁵ |
| 900 | 3×10¹⁸ | −0.409 | −591 | −570 | −730 | −573 | −568 | 1.82×10¹⁶ |
| 900 | 10¹⁹ | −0.315 | −488 | −466 | −626 | −469 | −464 | 6.04×10¹⁶ |
| 900 | 3×10¹⁹ | −0.229 | −393 | −371 | −532 | −374 | −369 | 1.80×10¹⁷ |
| 900 | 10²⁰ | −0.131 | −288 | −267 | −428 | −269 | −264 | 5.81×10¹⁷ |
| 900 | 3×10²⁰ | −0.034 | −191 | −170 | −332 | −173 | −165 | 1.59×10¹⁸ |
| 900 | 10²¹ | +0.103 | −85 | −67 | −219 | −71 | −45 | 3.72×10¹⁸ |

With four different tenths of the k-points left out of the fit, the mean S at 300 K and 10¹⁹ electrons per cm³ is −405.6, −406.6, −405.0 and −405.6.

### Limits

The error bar on a Seebeck coefficient from the bands alone is its largest change when a tenth of the k-points is left out of the fit. That covers the sampling alone, and not the functional or the model. Along (0.98, −0.18, 0.00) and [0 −1 2] the electrons' mass is over 3, so their motion that way would be by hopping, and band transport's values along it aren't to be believed. Spin–orbit coupling is left out of S1289, though heavy elements make up much of a band edge in the run that relaxed the cell, so that side's mass is uncertain. U − J is 1 eV on V d, as fixed by matching HSE06's moment in this compound. The moments were started parallel, which needn't be the lowest order, and the cell ended with 36.0 μB. That state is kept at every temperature. That parts the two spins' edges by over 1.2 eV for holes and 22 meV for electrons. Once heat disorders the moments both spins would count alike, which can double a band's effective density of states and add up to (k/e) ln 2 to the size of its Seebeck coefficient. Any open shell's filling is the one in which the run settled, and wasn't compared with others. No power factor is given. Moments that heat has disordered would scatter the carriers and change their bands, which this calculation leaves out. The holes are so heavy that they may hop, and the Seebeck coefficient of a band then doesn't apply. The bands are taken as rigid, and as they are at 0 K. Whether the crystal can be doped so far, or survives these temperatures, isn't decided here.
